# Field gradients at the nuclei: Li4MgN2O8, polymorph F1

The nominal charges in Li4MgN2O8 are Li +1, Mg +2, N +5 and O -2.

A nucleus with a spin above 1/2 isn't spherical, so its energy depends on its direction in the gradient of the electric field at its site. That gradient is a traceless tensor, zero at a cubic site, and comes mostly from the atom's own p and d electrons close to the nucleus. It is therefore a sensitive mark of how a site is bonded. Its principal values are ordered so that |Vxx| ≤ |Vyy| ≤ |Vzz|, and it is described by Vzz and the asymmetry η = |Vxx − Vyy|/|Vzz|. The sign of Vzz means little where η is near 1.

VASP finds the tensor from the all-electron density that the PAW method rebuilds inside each atom. The structures are held as they were relaxed in r²SCAN+rVV10, and the dispersion term, which hardly touches the density, is left out here. Each run is made in r²SCAN and again in LAK, a meta-GGA of another design, and the difference is the error bar. Each functional has its own zero of total energy, so the two energies can't be compared. The bar shows how far a value hangs on the functional, and leaves out the error of the structure, vibrations and spin–orbit coupling. Like atoms' values are averaged. A gradient under 0.005×10²¹ V/m² is within the numerical noise, and gets no η or coupling.

The coupling C_Q = eQVzz/h sets the levels of H = h C_Q [3Iz² − I(I + 1) + η(Ix² − Iy²)]/(4I(2I − 1)), whose transitions in no magnetic field are the lines of quadrupole resonance. Nuclear constants, which are inputs: ⁷Li, spin 3/2, Q = -40 mb; ¹⁴N, spin 1, Q = 20.44 mb; ¹⁷O, spin 5/2, Q = -25.6 mb; ²⁵Mg, spin 5/2, Q = 199 mb.

Ordering of polymorph F1: F1-1, P-1, 60 atoms, standing for orderings with 88% of the polymorph's weight at 300 K.

For reference, LiNO3, Li2O and MgO are relaxed in the same way and put through the same calculation. They made up the lowest mixture of competing phases at 0 K in the learned potential of the structure search. DFT may favour another mixture, so a sample that split could hold other phases, with other spectra.

## Li4MgN2O8, polymorph F1, ordering F1-1

Within 0.02 Å its space group is P-1, and its cell of 60 atoms has these vectors in Å, which fix x, y and z: a₁ = (6.1530, -0.0001, 0.0029); a₂ = (0.0143, 8.2799, 0.0068); a₃ = (1.5427, 1.0803, 11.1358). Each atom's number in VASP's tables for this cell (a supercell has its own), its site and its fractional coordinates are:

```
  1 Li1   0.16391 0.65204 0.81644
  2 Li2   0.32204 0.85117 0.18362
  3 Li3   0.88204 0.88111 0.96166
  4 Li4   0.59929 0.74868 0.50136
  5 Li3   0.11796 0.11889 0.03834
  6 Li5   0.17634 0.14870 0.82493
  7 Li5   0.82366 0.85130 0.17507
  8 Li6   0.10139 0.75012 0.49969
  9 Li2   0.67796 0.14883 0.81638
 10 Li1   0.83610 0.34796 0.18356
 11 Li7   0.38789 0.38219 0.96142
 12 Li6   0.89861 0.24988 0.50031
 13 Li7   0.61211 0.61781 0.03858
 14 Li8   0.66220 0.64820 0.82553
 15 Li8   0.33780 0.35180 0.17447
 16 Li4   0.40071 0.25132 0.49864
 17 N1    0.37654 0.54901 0.33526
 18 N2    0.79407 0.94880 0.66411
 19 N2    0.20592 0.05120 0.33589
 20 N3    0.29509 0.95282 0.66421
 21 N3    0.70491 0.04718 0.33579
 22 N4    0.12347 0.44996 0.66405
 23 N4    0.87653 0.55004 0.33595
 24 N1    0.62347 0.45099 0.66474
 25 O1    0.37052 0.62846 0.42415
 26 O2    0.60079 0.87736 0.07379
 27 O3    0.33127 0.87043 0.57688
 28 O4    0.38751 0.64658 0.92695
 29 O5    0.19370 0.89206 0.76285
 30 O6    0.64281 0.90317 0.34426
 31 O7    0.06841 0.59506 0.65568
 32 O8    0.32243 0.61258 0.23820
 33 O9    0.16773 0.13338 0.42321
 34 O10   0.10533 0.85410 0.07331
 35 O9    0.83227 0.86662 0.57679
 36 O2    0.39921 0.12264 0.92621
 37 O11   0.69311 0.88801 0.76243
 38 O12   0.14583 0.90630 0.34477
 39 O6    0.35719 0.09683 0.65574
 40 O11   0.30689 0.11199 0.23757
 41 O3    0.66874 0.12957 0.42312
 42 O13   0.10759 0.37747 0.07342
 43 O1    0.62948 0.37154 0.57585
 44 O10   0.89468 0.14590 0.92669
 45 O8    0.67757 0.38742 0.76180
 46 O14   0.43481 0.40471 0.34132
 47 O12   0.85417 0.09370 0.65523
 48 O5    0.80630 0.10794 0.23715
 49 O15   0.87067 0.63144 0.42355
 50 O4    0.61249 0.35342 0.07305
 51 O15   0.12933 0.36856 0.57645
 52 O13   0.89241 0.62253 0.92658
 53 O16   0.17434 0.38826 0.76255
 54 O7    0.93159 0.40494 0.34432
 55 O14   0.56519 0.59529 0.65868
 56 O16   0.82566 0.61174 0.23745
 57 Mg1   0.38298 0.88090 0.95764
 58 Mg2   0.11058 0.61958 0.04308
 59 Mg2   0.88942 0.38042 0.95692
 60 Mg1   0.61702 0.11909 0.04236
```

| Site | Atoms in the cell | Neighbours (within 1.2 times either atom's nearest, as they are or scaled by covalent radii, with no atom but hydrogen between; a cation among anions lists only those) |
| --- | --- | --- |
| Li1 | 2 | 5 O at 1.94–2.32 Å |
| Li2 | 2 | 5 O at 1.94–2.30 Å |
| Li3 | 2 | 4 O at 1.99–2.21 Å |
| Li4 | 2 | 6 O at 2.06–2.07 Å |
| Li5 | 2 | 4 O at 1.90–2.16 Å |
| Li6 | 2 | 6 O at 2.05–2.06 Å |
| Li7 | 2 | 4 O at 1.99–2.22 Å |
| Li8 | 2 | 4 O at 1.91–2.14 Å |
| N1 | 2 | 3 O at 1.25–1.26 Å |
| N2 | 2 | 3 O at 1.25–1.26 Å |
| N3 | 2 | 3 O at 1.24–1.26 Å |
| N4 | 2 | 3 O at 1.25–1.26 Å |
| O1 | 2 | 1 N at 1.25 Å; 2 Li at 2.06 Å |
| O2 | 2 | 4 Li at 1.90–2.22 Å; 2 Mg at 2.00 Å |
| O3 | 2 | 1 N at 1.25 Å; 2 Li at 2.06–2.06 Å |
| O4 | 2 | 4 Li at 1.91–2.19 Å; 2 Mg at 2.00 Å |
| O5 | 2 | 1 N at 1.26 Å; 1 Li at 2.02 Å |
| O6 | 2 | 1 N at 1.24 Å; 2 Li at 2.07–2.16 Å |
| O7 | 2 | 1 N at 1.25 Å; 2 Li at 2.06–2.08 Å |
| O8 | 2 | 1 N at 1.26 Å; 1 Li at 2.01 Å |
| O9 | 2 | 1 N at 1.25 Å; 2 Li at 2.05–2.06 Å |
| O10 | 2 | 4 Li at 1.94–2.19 Å; 2 Mg at 2.00 Å |
| O11 | 2 | 1 N at 1.26 Å; 2 Li at 2.04–2.30 Å |
| O12 | 2 | 1 N at 1.25 Å; 2 Li at 2.06–2.08 Å |
| O13 | 2 | 4 Li at 1.94–2.21 Å; 2 Mg at 2.00 Å |
| O14 | 2 | 1 N at 1.25 Å; 2 Li at 2.07–2.14 Å |
| O15 | 2 | 1 N at 1.25 Å; 2 Li at 2.06–2.06 Å |
| O16 | 2 | 1 N at 1.26 Å; 2 Li at 2.04–2.32 Å |
| Mg1 | 2 | 4 O at 2.00–2.00 Å |
| Mg2 | 2 | 4 O at 2.00 Å |

The main run is in r²SCAN, on a 4×3×2 mesh of k-points. Its settings, its last cycles and its gradients are:

```
ENCUT = 600
LASPH = True
EDIFF = 1.2e-05
ISMEAR = 0
SIGMA = 0.03
METAGGA = R2SCAN
LEFG = True

       N       E                     dE             d eps       ncg     rms          rms(c)
DAV:   9    -0.491571736971E+03   -0.97989E-04   -0.14427E-04  7912   0.516E-02    0.254E-02
DAV:  10    -0.491571722380E+03    0.14591E-04   -0.15753E-05  5000   0.261E-02    0.729E-03
DAV:  11    -0.491571728320E+03   -0.59409E-05   -0.46891E-06  4704   0.192E-02
   1 F= -.49157173E+03 E0= -.49157173E+03  d E =-.374433E-13

Electric field gradients (V/A^2)
---------------------------------------------------------------------
 ion       V_xx      V_yy      V_zz      V_xy      V_xz      V_yz
---------------------------------------------------------------------
   1      -2.250     2.251    -0.001    -0.426    -0.321     0.427
   2      -2.267     2.220     0.047    -0.069     0.369     0.377
   3      -0.658    -0.368     1.026    -0.048    -0.114     0.061
   4       0.504    -0.142    -0.362    -0.014    -0.022     0.458
   5      -0.658    -0.368     1.026    -0.048    -0.114     0.061
   6      -2.662     2.560     0.102     0.329     0.177     0.421
   7      -2.662     2.560     0.102     0.329     0.177     0.421
   8       0.529    -0.216    -0.313     0.025     0.023     0.461
   9      -2.267     2.220     0.047    -0.069     0.369     0.377
  10      -2.250     2.251    -0.001    -0.426    -0.321     0.427
  11      -0.653    -0.386     1.039     0.124     0.077     0.080
  12       0.529    -0.216    -0.313     0.025     0.023     0.461
  13      -0.653    -0.386     1.039     0.124     0.077     0.080
  14      -2.700     2.624     0.076     0.097    -0.279     0.357
  15      -2.700     2.624     0.076     0.097    -0.279     0.357
  16       0.504    -0.142    -0.362    -0.014    -0.022     0.458
  17      -1.646    -1.083     2.729    -1.235     2.064     1.664
  18      -1.547    -0.834     2.381     1.428    -2.135     1.663
  19      -1.547    -0.834     2.381     1.428    -2.135     1.663
  20      -1.898    -0.930     2.828     1.332    -2.400     1.820
  21      -1.898    -0.930     2.828     1.332    -2.400     1.820
  22      -1.648    -0.706     2.354    -1.529     2.439     1.688
  23      -1.648    -0.706     2.354    -1.529     2.439     1.688
  24      -1.646    -1.083     2.729    -1.235     2.064     1.664
  25     -41.468   -38.218    79.686    66.110   -24.937   191.417
  26     -11.958    10.779     1.178     1.718    -1.210     6.402
  27     -40.391   -29.028    69.419   -63.960    28.193   194.491
  28     -11.631    10.951     0.680     0.597     0.534    -4.867
  29       6.374  -148.481   142.108     7.252   -84.491  -123.582
  30      -4.756   186.965  -182.209    69.057    42.434   -42.186
  31      -9.139   190.641  -181.502   -65.725   -41.980   -40.306
  32      10.349  -142.638   132.289    -9.584    87.440  -130.307
  33     -39.152   -31.570    70.722   -64.604    26.412   194.368
  34     -11.822    10.799     1.023     1.848    -2.556    -4.798
  35     -39.152   -31.570    70.722   -64.604    26.412   194.368
  36     -11.958    10.779     1.178     1.718    -1.210     6.402
  37       9.776  -149.728   139.953     6.621   -85.649  -124.371
  38      -8.810   189.945  -181.136    67.799    41.042   -42.152
  39      -4.756   186.965  -182.209    69.057    42.434   -42.186
  40       9.776  -149.728   139.953     6.621   -85.649  -124.371
  41     -40.391   -29.028    69.419   -63.960    28.193   194.491
  42     -12.240    10.844     1.396     0.812     3.012     6.183
  43     -41.468   -38.218    79.686    66.110   -24.937   191.417
  44     -11.822    10.799     1.023     1.848    -2.556    -4.798
  45      10.349  -142.638   132.289    -9.584    87.440  -130.307
  46      -7.469   189.844  -182.375   -68.133   -44.281   -33.747
  47      -8.810   189.945  -181.136    67.799    41.042   -42.152
  48       6.374  -148.481   142.108     7.252   -84.491  -123.582
  49     -36.789   -34.871    71.660    64.341   -24.863   194.426
  50     -11.631    10.951     0.680     0.597     0.534    -4.867
  51     -36.789   -34.871    71.660    64.341   -24.863   194.426
  52     -12.240    10.844     1.396     0.812     3.012     6.183
  53       7.755  -149.857   142.102    -8.648    81.664  -125.503
  54      -9.139   190.641  -181.502   -65.725   -41.980   -40.306
  55      -7.469   189.844  -182.375   -68.133   -44.281   -33.747
  56       7.755  -149.857   142.102    -8.648    81.664  -125.503
  57       6.607   -31.436    24.829    -3.653    -0.987     0.352
  58       6.865   -31.666    24.801    -2.037     0.627     0.110
  59       6.865   -31.666    24.801    -2.037     0.627     0.110
  60       6.607   -31.436    24.829    -3.653    -0.987     0.352
```

For an error bar it is repeated in LAK, on a 4×3×2 mesh of k-points. Its settings, its last cycles and its gradients are:

```
ENCUT = 600
LASPH = True
EDIFF = 1.2e-05
ISMEAR = 0
SIGMA = 0.03
METAGGA = LAK
LEFG = True

       N       E                     dE             d eps       ncg     rms          rms(c)
DAV:  19    -0.432341646385E+03    0.31455E-04   -0.53692E-07  4032   0.428E-03    0.204E-03
DAV:  20    -0.432341665005E+03   -0.18620E-04   -0.18218E-07  4024   0.402E-03    0.759E-04
DAV:  21    -0.432341675900E+03   -0.10895E-04   -0.20143E-07  4008   0.274E-03
   1 F= -.43234168E+03 E0= -.43234168E+03  d E =-.569298E-49

Electric field gradients (V/A^2)
---------------------------------------------------------------------
 ion       V_xx      V_yy      V_zz      V_xy      V_xz      V_yz
---------------------------------------------------------------------
   1      -2.327     2.520    -0.193    -0.394    -0.213     0.380
   2      -2.352     2.484    -0.132    -0.102     0.277     0.324
   3      -0.632    -0.150     0.782    -0.061    -0.124     0.053
   4       0.487    -0.208    -0.279    -0.006    -0.027     0.405
   5      -0.632    -0.150     0.782    -0.061    -0.124     0.053
   6      -2.740     2.861    -0.121     0.306     0.080     0.385
   7      -2.740     2.861    -0.121     0.306     0.080     0.385
   8       0.479    -0.239    -0.240     0.013     0.014     0.420
   9      -2.352     2.484    -0.132    -0.102     0.277     0.324
  10      -2.327     2.520    -0.193    -0.394    -0.213     0.380
  11      -0.632    -0.171     0.803     0.114     0.075     0.076
  12       0.479    -0.239    -0.240     0.013     0.014     0.420
  13      -0.632    -0.171     0.803     0.114     0.075     0.076
  14      -2.782     2.927    -0.146     0.118    -0.195     0.303
  15      -2.782     2.927    -0.146     0.118    -0.195     0.303
  16       0.487    -0.208    -0.279    -0.006    -0.027     0.405
  17      -1.028    -1.414     2.442    -0.927     1.687     1.558
  18      -0.940    -1.163     2.104     1.146    -1.754     1.570
  19      -0.940    -1.163     2.104     1.146    -1.754     1.570
  20      -1.265    -1.251     2.516     1.020    -2.032     1.732
  21      -1.265    -1.251     2.516     1.020    -2.032     1.732
  22      -1.006    -1.048     2.054    -1.246     2.061     1.614
  23      -1.006    -1.048     2.054    -1.246     2.061     1.614
  24      -1.028    -1.414     2.442    -0.927     1.687     1.558
  25     -40.931   -38.007    78.939    65.679   -24.951   189.558
  26     -12.510    10.827     1.683     1.512    -0.891     5.826
  27     -39.909   -28.862    68.771   -63.562    28.223   192.566
  28     -12.212    11.001     1.211     0.727     0.152    -4.529
  29       6.934  -147.458   140.523     7.121   -84.121  -122.787
  30      -3.913   185.257  -181.344    68.361    42.329   -41.937
  31      -8.322   188.882  -180.560   -65.125   -41.868   -40.093
  32      10.804  -141.705   130.901    -9.431    86.499  -129.436
  33     -38.641   -31.387    70.028   -64.213    26.387   192.473
  34     -12.418    10.849     1.569     1.606    -2.812    -4.459
  35     -38.641   -31.387    70.028   -64.213    26.387   192.473
  36     -12.510    10.827     1.683     1.512    -0.891     5.826
  37      10.290  -148.828   138.538     6.510   -84.690  -123.601
  38      -8.018   188.144  -180.126    67.204    40.975   -41.908
  39      -3.913   185.257  -181.344    68.361    42.329   -41.937
  40      10.290  -148.828   138.538     6.510   -84.690  -123.601
  41     -39.909   -28.862    68.771   -63.562    28.223   192.566
  42     -12.807    10.851     1.956     0.834     3.323     5.608
  43     -40.931   -38.007    78.939    65.679   -24.951   189.558
  44     -12.418    10.849     1.569     1.606    -2.812    -4.459
  45      10.804  -141.705   130.901    -9.431    86.499  -129.436
  46      -6.633   188.091  -181.457   -67.493   -44.198   -33.573
  47      -8.018   188.144  -180.126    67.204    40.975   -41.908
  48       6.934  -147.458   140.523     7.121   -84.121  -122.787
  49     -36.348   -34.642    70.990    63.973   -24.889   192.500
  50     -12.212    11.001     1.211     0.727     0.152    -4.529
  51     -36.348   -34.642    70.990    63.973   -24.889   192.500
  52     -12.807    10.851     1.956     0.834     3.323     5.608
  53       8.380  -148.892   140.512    -8.499    81.297  -124.722
  54      -8.322   188.882  -180.560   -65.125   -41.868   -40.093
  55      -6.633   188.091  -181.457   -67.493   -44.198   -33.573
  56       8.380  -148.892   140.512    -8.499    81.297  -124.722
  57       7.154   -32.833    25.679    -3.827    -0.996     0.357
  58       7.426   -33.090    25.664    -2.151     0.618     0.102
  59       7.426   -33.090    25.664    -2.151     0.618     0.102
  60       7.154   -32.833    25.679    -3.827    -0.996     0.357
```

At Mg1, atom 57 of the table, the tensor's principal values are 6.90, 24.89 and -31.78 V/Å². As 1 V/Å² is 10²⁰ V/m², Vzz = -3.178×10²¹ V/m², and η = |0.690 − (2.489)|/3.178 = 0.57. Its coupling is C_Q = eQVzz/h = 0.02418 × (199) × (-3.178) = -15.294 MHz.

| Site | Atoms | Vzz (10²¹ V/m²) | η |
| --- | --- | --- | --- |
| Li1 | 2 | +0.238 ± 0.023 | 0.95 ± 0.13 |
| Li2 | 2 | -0.233 ± 0.020 | 0.96 ± 0.07 |
| Li3 | 2 | +0.104 ± 0.024 | 0.30 ± 0.33 |
| Li4 | 2 | -0.072 ± 0.007 | 0.40 ± 0.10 |
| Li5 | 2 | -0.269 ± 0.024 | 0.97 ± 0.09 |
| Li6 | 2 | -0.073 ± 0.007 | 0.46 ± 0.01 |
| Li7 | 2 | +0.105 ± 0.023 | 0.34 ± 0.28 |
| Li8 | 2 | -0.273 ± 0.023 | 0.96 ± 0.07 |
| N1 | 2 | +0.382 ± 0.042 | 0.95 ± 0.12 |
| N2 | 2 | -0.384 ± 0.061 | 0.85 ± 0.09 |
| N3 | 2 | -0.413 ± 0.042 | 1.00 ± 0.13 |
| N4 | 2 | -0.413 ± 0.064 | 0.80 ± 0.09 |
| O1 | 2 | +22.248 ± 0.221 | 0.87 ± <0.01 |
| O2 | 2 | +1.402 ± 0.032 | 0.76 ± 0.10 |
| O3 | 2 | +22.198 ± 0.223 | 0.87 ± <0.01 |
| O4 | 2 | +1.290 ± 0.011 | 0.81 ± 0.10 |
| O5 | 2 | +21.918 ± 0.175 | 0.79 ± <0.01 |
| O6 | 2 | +21.118 ± 0.189 | 0.90 ± 0.01 |
| O7 | 2 | +21.217 ± 0.189 | 0.88 ± 0.01 |
| O8 | 2 | +21.891 ± 0.203 | 0.80 ± 0.01 |
| O9 | 2 | +22.193 ± 0.222 | 0.88 ± <0.01 |
| O10 | 2 | +1.305 ± 0.006 | 0.89 ± 0.09 |
| O11 | 2 | +21.887 ± 0.200 | 0.82 ± 0.01 |
| O12 | 2 | +21.294 ± 0.193 | 0.87 ± 0.01 |
| O13 | 2 | +1.407 ± 0.032 | 0.83 ± 0.14 |
| O14 | 2 | +21.203 ± 0.190 | 0.88 ± 0.01 |
| O15 | 2 | +22.148 ± 0.222 | 0.89 ± <0.01 |
| O16 | 2 | +21.878 ± 0.176 | 0.82 ± <0.01 |
| Mg1 | 2 | -3.178 ± 0.141 | 0.57 ± 0.02 |
| Mg2 | 2 | -3.177 ± 0.143 | 0.56 ± 0.02 |

| Site | Nucleus | C_Q (MHz) | Lines with no applied or hyperfine field (MHz) |
| --- | --- | --- | --- |
| Li1 | ⁷Li | -0.230 ± 0.022 | 0.131 |
| Li2 | ⁷Li | +0.225 ± 0.019 | 0.129 |
| Li3 | ⁷Li | -0.100 ± 0.023 | 0.051 |
| Li4 | ⁷Li | +0.070 ± 0.007 | 0.036 |
| Li5 | ⁷Li | +0.260 ± 0.023 | 0.149 |
| Li6 | ⁷Li | +0.070 ± 0.007 | 0.036 |
| Li7 | ⁷Li | -0.101 ± 0.023 | 0.052 |
| Li8 | ⁷Li | +0.264 ± 0.022 | 0.151 |
| N1 | ¹⁴N | +0.189 ± 0.021 | 0.097, 0.186 |
| N2 | ¹⁴N | -0.190 ± 0.030 | 0.102, 0.183 |
| N3 | ¹⁴N | -0.204 ± 0.021 | 0.102, 0.204 |
| N4 | ¹⁴N | -0.204 ± 0.032 | 0.113, 0.194 |
| O1 | ¹⁷O | -13.77 ± 0.14 | 3.33, 3.72 |
| O2 | ¹⁷O | -0.868 ± 0.020 | 0.195, 0.239 |
| O3 | ¹⁷O | -13.74 ± 0.14 | 3.34, 3.71 |
| O4 | ¹⁷O | -0.798 ± 0.007 | 0.186, 0.218 |
| O5 | ¹⁷O | -13.57 ± 0.11 | 3.12, 3.71 |
| O6 | ¹⁷O | -13.07 ± 0.12 | 3.23, 3.52 |
| O7 | ¹⁷O | -13.13 ± 0.12 | 3.20, 3.54 |
| O8 | ¹⁷O | -13.55 ± 0.13 | 3.14, 3.70 |
| O9 | ¹⁷O | -13.74 ± 0.14 | 3.35, 3.71 |
| O10 | ¹⁷O | -0.808 ± 0.004 | 0.199, 0.217 |
| O11 | ¹⁷O | -13.55 ± 0.12 | 3.16, 3.69 |
| O12 | ¹⁷O | -13.18 ± 0.12 | 3.19, 3.56 |
| O13 | ¹⁷O | -0.871 ± 0.020 | 0.206, 0.237 |
| O14 | ¹⁷O | -13.12 ± 0.12 | 3.20, 3.54 |
| O15 | ¹⁷O | -13.71 ± 0.14 | 3.36, 3.69 |
| O16 | ¹⁷O | -13.54 ± 0.11 | 3.16, 3.69 |
| Mg1 | ²⁵Mg | -15.29 ± 0.68 | 2.98, 4.35 |
| Mg2 | ²⁵Mg | -15.29 ± 0.69 | 2.98, 4.35 |

## LiNO3, a competing phase

Within 0.02 Å its space group is R-3c, and its cell of 10 atoms has these vectors in Å, which fix x, y and z: a₁ = (-2.3241, 4.0255, 0.0000); a₂ = (2.3241, 4.0255, 0.0000); a₃ = (2.3241, -1.3418, -4.9362). Each atom's number in VASP's tables for this cell (a supercell has its own), its site and its fractional coordinates are:

```
  1 Li1   0.00000 0.50000 0.50000
  2 Li1   0.00000 0.00000 0.00000
  3 N1    0.50000 0.25000 0.25000
  4 N1    0.50000 0.75000 0.75000
  5 O1    0.76906 0.25000 0.25000
  6 O1    0.23094 0.51906 0.25000
  7 O1    0.50000 0.98094 0.25000
  8 O1    0.23094 0.75000 0.75000
  9 O1    0.76906 0.48094 0.75000
 10 O1    0.50000 0.01906 0.75000
```

| Site | Atoms in the cell | Neighbours (within 1.2 times either atom's nearest, as they are or scaled by covalent radii, with no atom but hydrogen between; a cation among anions lists only those) |
| --- | --- | --- |
| Li1 | 2 | 6 O at 2.12 Å |
| N1 | 2 | 3 O at 1.25 Å |
| O1 | 6 | 1 N at 1.25 Å; 2 Li at 2.12 Å |

The main run is in r²SCAN, on a 7×6×5 mesh of k-points. Its settings, its last cycles and its gradients are:

```
ENCUT = 600
LASPH = True
EDIFF = 2e-06
ISMEAR = 0
SIGMA = 0.03
METAGGA = R2SCAN
LEFG = True

       N       E                     dE             d eps       ncg     rms          rms(c)
DAV:   7    -0.730958496451E+02   -0.27740E-04   -0.72315E-06  8920   0.402E-02    0.416E-03
DAV:   8    -0.730958578470E+02   -0.82019E-05   -0.22708E-06  7128   0.164E-02    0.981E-04
DAV:   9    -0.730958582231E+02   -0.37610E-06   -0.55942E-07  6512   0.123E-02
   1 F= -.73095858E+02 E0= -.73095858E+02  d E =-.368462E-20

Electric field gradients (V/A^2)
---------------------------------------------------------------------
 ion       V_xx      V_yy      V_zz      V_xy      V_xz      V_yz
---------------------------------------------------------------------
   1       0.232     0.189    -0.421     0.005     0.010    -0.003
   2       0.232     0.189    -0.420     0.005     0.010    -0.003
   3       1.036     1.011    -2.047     0.006     0.001    -0.002
   4       1.036     1.011    -2.047     0.006     0.001    -0.002
   5     -97.379   112.513   -15.134  -181.741    -1.026    -0.588
   6     217.435  -202.283   -15.153    -0.007     0.010     1.182
   7     -97.378   112.519   -15.141   181.733     1.016    -0.589
   8     -97.379   112.513   -15.134  -181.741    -1.026    -0.588
   9     217.435  -202.283   -15.153    -0.007     0.010     1.182
  10     -97.378   112.519   -15.141   181.733     1.016    -0.589
```

For an error bar it is repeated in LAK, on a 7×6×5 mesh of k-points. Its settings, its last cycles and its gradients are:

```
ENCUT = 600
LASPH = True
EDIFF = 2e-06
ISMEAR = 0
SIGMA = 0.03
METAGGA = LAK
LEFG = True

       N       E                     dE             d eps       ncg     rms          rms(c)
DAV:   9    -0.641517969134E+02    0.71382E-05   -0.90136E-07  6880   0.144E-02    0.329E-03
DAV:  10    -0.641517940848E+02    0.28286E-05   -0.61735E-07  6632   0.128E-02    0.111E-03
DAV:  11    -0.641517928023E+02    0.12825E-05   -0.33934E-07  5448   0.729E-03
   1 F= -.64151793E+02 E0= -.64151793E+02  d E =-.682560E-35

Electric field gradients (V/A^2)
---------------------------------------------------------------------
 ion       V_xx      V_yy      V_zz      V_xy      V_xz      V_yz
---------------------------------------------------------------------
   1       0.240     0.196    -0.436     0.005     0.010    -0.003
   2       0.240     0.195    -0.436     0.005     0.010    -0.003
   3       0.606     0.578    -1.185     0.006     0.002    -0.003
   4       0.606     0.578    -1.185     0.006     0.002    -0.003
   5     -96.655   111.504   -14.849  -180.243    -0.877    -0.502
   6     215.564  -200.697   -14.867    -0.006     0.009     1.009
   7     -96.654   111.509   -14.855   180.236     0.867    -0.504
   8     -96.655   111.504   -14.849  -180.243    -0.877    -0.502
   9     215.564  -200.697   -14.867    -0.006     0.009     1.009
  10     -96.654   111.509   -14.855   180.236     0.867    -0.504
```

At O1, atom 5 of the table, the tensor's principal values are -15.14, -202.30 and 217.43 V/Å². As 1 V/Å² is 10²⁰ V/m², Vzz = 21.743×10²¹ V/m², and η = |-1.514 − (-20.230)|/21.743 = 0.86. Its coupling is C_Q = eQVzz/h = 0.02418 × (-25.6) × (21.743) = -13.459 MHz.

| Site | Atoms | Vzz (10²¹ V/m²) | η |
| --- | --- | --- | --- |
| Li1 | 2 | -0.042 ± 0.002 | 0.11 ± <0.01 |
| N1 | 2 | -0.205 ± 0.086 | 0.01 ± 0.01 |
| O1 | 6 | +21.743 ± 0.187 | 0.86 ± <0.01 |

| Site | Nucleus | C_Q (MHz) | Lines with no applied or hyperfine field (MHz) |
| --- | --- | --- | --- |
| Li1 | ⁷Li | +0.041 ± 0.001 | 0.020 |
| N1 | ¹⁴N | -0.101 ± 0.043 | 0.076, 0.076 |
| O1 | ¹⁷O | -13.46 ± 0.12 | 3.24, 3.64 |

## Li2O, a competing phase

Within 0.02 Å its space group is Fm-3m, and its cell of 3 atoms has these vectors in Å, which fix x, y and z: a₁ = (0.0000, 2.2863, 2.2863); a₂ = (2.2863, 0.0000, 2.2863); a₃ = (2.2863, 2.2863, 0.0000). Each atom's number in VASP's tables for this cell (a supercell has its own), its site and its fractional coordinates are:

```
  1 Li1   0.25000 0.25000 0.25000
  2 Li1   0.75000 0.75000 0.75000
  3 O1    0.50000 0.50000 0.50000
```

| Site | Atoms in the cell | Neighbours (within 1.2 times either atom's nearest, as they are or scaled by covalent radii, with no atom but hydrogen between; a cation among anions lists only those) |
| --- | --- | --- |
| Li1 | 2 | 4 O at 1.98 Å |
| O1 | 1 | 8 Li at 1.98 Å |

The main run is in r²SCAN, on a 9×9×9 mesh of k-points. Its settings, its last cycles and its gradients are:

```
ENCUT = 600
LASPH = True
EDIFF = 6e-07
ISMEAR = 0
SIGMA = 0.03
METAGGA = R2SCAN
LEFG = True

       N       E                     dE             d eps       ncg     rms          rms(c)
DAV:   6    -0.202666434212E+02   -0.24249E-05   -0.92215E-08  1296   0.257E-03    0.466E-04
DAV:   7    -0.202666455415E+02   -0.21202E-05   -0.18426E-08   624   0.142E-03    0.126E-04
DAV:   8    -0.202666457568E+02   -0.21534E-06   -0.40766E-09   704   0.111E-03
   1 F= -.20266646E+02 E0= -.20266646E+02  d E =-.126104E-50

Electric field gradients (V/A^2)
---------------------------------------------------------------------
 ion       V_xx      V_yy      V_zz      V_xy      V_xz      V_yz
---------------------------------------------------------------------
   1       0.000     0.000    -0.000    -0.004    -0.004    -0.004
   2       0.000     0.000    -0.000    -0.004    -0.004    -0.004
   3       0.000     0.000    -0.000     0.002     0.002     0.002
```

For an error bar it is repeated in LAK, on a 9×9×9 mesh of k-points. Its settings, its last cycles and its gradients are:

```
ENCUT = 600
LASPH = True
EDIFF = 6e-07
ISMEAR = 0
SIGMA = 0.03
METAGGA = LAK
LEFG = True

       N       E                     dE             d eps       ncg     rms          rms(c)
DAV:   5    -0.189641919148E+02   -0.36068E-05   -0.22130E-04  1536   0.132E-01    0.238E-02
DAV:   6    -0.189641976766E+02   -0.57619E-05   -0.10729E-04  1536   0.820E-02    0.611E-03
DAV:   7    -0.189641972605E+02    0.41616E-06   -0.53836E-06  1440   0.171E-02
   1 F= -.18964197E+02 E0= -.18964197E+02  d E =-.407475E-28

Electric field gradients (V/A^2)
---------------------------------------------------------------------
 ion       V_xx      V_yy      V_zz      V_xy      V_xz      V_yz
---------------------------------------------------------------------
   1       0.000     0.000    -0.000    -0.004    -0.004    -0.004
   2       0.000     0.000    -0.000    -0.004    -0.004    -0.004
   3       0.000     0.000    -0.000     0.002     0.002     0.002
```

Every gradient is under 0.005×10²¹ V/m², which is the numerical noise.

| Site | Atoms | Vzz (10²¹ V/m²) | η |
| --- | --- | --- | --- |
| Li1 | 2 | -0.001 ± <0.001 | none |
| O1 | 1 | +0.000 ± <0.001 | none |

## MgO, a competing phase

Within 0.02 Å its space group is Fm-3m, and its cell of 2 atoms has these vectors in Å, which fix x, y and z: a₁ = (0.0000, 2.0935, 2.0935); a₂ = (2.0935, 0.0000, 2.0935); a₃ = (2.0935, 2.0935, 0.0000). Each atom's number in VASP's tables for this cell (a supercell has its own), its site and its fractional coordinates are:

```
  1 O1    0.00000 0.00000 0.00000
  2 Mg1   0.50000 0.50000 0.50000
```

| Site | Atoms in the cell | Neighbours (within 1.2 times either atom's nearest, as they are or scaled by covalent radii, with no atom but hydrogen between; a cation among anions lists only those) |
| --- | --- | --- |
| O1 | 1 | 6 Mg at 2.09 Å |
| Mg1 | 1 | 6 O at 2.09 Å |

The main run is in r²SCAN, on a 10×10×10 mesh of k-points. Its settings, its last cycles and its gradients are:

```
ENCUT = 600
LASPH = True
EDIFF = 4e-07
ISMEAR = 0
SIGMA = 0.03
METAGGA = R2SCAN
LEFG = True

       N       E                     dE             d eps       ncg     rms          rms(c)
DAV:   5    -0.303103655476E+02    0.11338E-04   -0.86399E-05  1952   0.359E-01    0.625E-03
DAV:   6    -0.303103633834E+02    0.21642E-05   -0.51432E-07  2352   0.113E-02    0.145E-03
DAV:   7    -0.303103632301E+02    0.15339E-06   -0.77569E-08  1696   0.991E-03
   1 F= -.30310363E+02 E0= -.30310363E+02  d E =-.439508E-22

Electric field gradients (V/A^2)
---------------------------------------------------------------------
 ion       V_xx      V_yy      V_zz      V_xy      V_xz      V_yz
---------------------------------------------------------------------
   1       0.000     0.000    -0.000     0.002     0.002     0.002
   2       0.000     0.000    -0.000    -0.002    -0.002    -0.002
```

For an error bar it is repeated in LAK, on a 10×10×10 mesh of k-points. Its settings, its last cycles and its gradients are:

```
ENCUT = 600
LASPH = True
EDIFF = 4e-07
ISMEAR = 0
SIGMA = 0.03
METAGGA = LAK
LEFG = True

       N       E                     dE             d eps       ncg     rms          rms(c)
DAV:   8    -0.257194048403E+02   -0.49788E-06   -0.46780E-08  1616   0.242E-03    0.419E-04
DAV:   9    -0.257194038357E+02    0.10047E-05   -0.54014E-09  1072   0.103E-03    0.481E-04
DAV:  10    -0.257194041123E+02   -0.27659E-06   -0.10876E-09  1040   0.640E-04
   1 F= -.25719404E+02 E0= -.25719404E+02  d E =-.155808E-80

Electric field gradients (V/A^2)
---------------------------------------------------------------------
 ion       V_xx      V_yy      V_zz      V_xy      V_xz      V_yz
---------------------------------------------------------------------
   1       0.000     0.000    -0.000     0.001     0.001     0.001
   2       0.000     0.000    -0.000    -0.003    -0.003    -0.003
```

Every gradient is under 0.005×10²¹ V/m², which is the numerical noise.

| Site | Atoms | Vzz (10²¹ V/m²) | η |
| --- | --- | --- | --- |
| O1 | 1 | +0.000 ± <0.001 | none |
| Mg1 | 1 | +0.000 ± <0.001 | none |

## Pictures

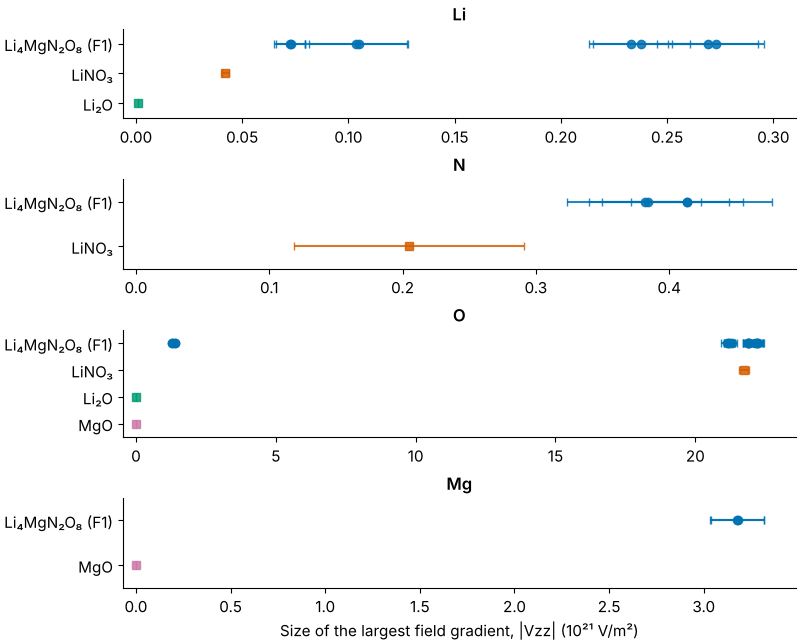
The size of the largest principal field gradient, |Vzz|, at each site of Li4MgN2O8 (F1), as circles, and of its competing phases, as squares, in VASP's r²SCAN. A bar is the change to LAK. Each element has its own scale.

## Wall times

Each is the whole time from the start to the converged result. Like runs can differ several times over from one machine to another.

```
VASP, r²SCAN, field gradients, Li4MgN2O8 (F1-1), 60 atoms, 600 eV, 4×3×2 k-points: 18.9 min on 16 virtual CPU cores (AMD EPYC)
VASP, LAK, field gradients, Li4MgN2O8 (F1-1), 60 atoms, 600 eV, 4×3×2 k-points: 29.8 min on 16 virtual CPU cores (AMD EPYC)
VASP, r²SCAN, field gradients, LiNO3, 10 atoms, 600 eV, 7×6×5 k-points: 1.2 min on 16 virtual CPU cores (AMD EPYC)
VASP, LAK, field gradients, LiNO3, 10 atoms, 600 eV, 7×6×5 k-points: 1.7 min on 16 virtual CPU cores (AMD EPYC)
VASP, r²SCAN, field gradients, Li2O, 3 atoms, 600 eV, 9×9×9 k-points: 0.25 min on 16 virtual CPU cores (AMD EPYC)
VASP, LAK, field gradients, Li2O, 3 atoms, 600 eV, 9×9×9 k-points: 0.27 min on 16 virtual CPU cores (AMD EPYC)
VASP, r²SCAN, field gradients, MgO, 2 atoms, 600 eV, 10×10×10 k-points: 0.17 min on 16 virtual CPU cores (AMD EPYC)
VASP, LAK, field gradients, MgO, 2 atoms, 600 eV, 10×10×10 k-points: 0.22 min on 16 virtual CPU cores (AMD EPYC)
```

Further known sources of error: the PAW files or their frozen cores.
